# The statistical mechanics of SrCuHg3Au2I12

The nominal charges in SrCuHg3Au2I12 are Sr +2, Cu +2, Hg +2, Au +1 and I -1. This works out the orderings within each of its polymorphs, which polymorph is lowest at each temperature, and whether it would split into other compounds. These energies come from a learned interatomic potential, not from DFT, and are for static structures at zero pressure. Heights are in meV per atom above the lowest state that the search found. A structure is given by its space group, its conventional cell in Å and degrees, and one atom of each site, with its Wyckoff position and fractional coordinates. Wave vectors and meshes refer to the primitive cell that was calculated, which isn't always the one printed. An atom's neighbours are those within 1.2 times the distance of its nearest, with each distance scaled by the two atoms' covalent radii, and any within the sum of those radii.

## Exchanges

The energy in eV to exchange two atoms and relax, from the cheapest to the dearest exchange tried:
In S1, in a cell of 38 atoms: Cu with Sr, 0.33 to 0.72; Cu with Au, 0.23 to 1.00; Cu with Hg, 0.12 to 0.93; Sr with Au, 0.78 to 1.13; Sr with Hg, 0.35 to 0.96; Au with Hg, 0.07 to 0.92.
In S2, in a cell of 38 atoms: Cu with Sr, 0.27 to 1.11; Cu with Au, 0.16 to 0.61; Cu with Hg, 0.15 to 0.85; Sr with Au, 0.67 to 1.01; Sr with Hg, 0.26 to 0.78; Au with Hg, 0.10 to 0.90.
In S3, in a cell of 38 atoms: Cu with Sr, 0.27 to 1.10; Cu with Au, 0.20 to 0.65; Cu with Hg, 0.15 to 0.96; Sr with Au, 0.67 to 1.02; Sr with Hg, 0.08 to 0.78; Au with Hg, 0.10 to 0.88.
In S4, in a cell of 38 atoms: Cu with Sr, 0.70 to 1.17; Cu with Au, 0.22 to 1.04; Cu with Hg, 0.17 to 0.93; Sr with Au, 0.68 to 1.63; Sr with Hg, 0.32 to 0.89; Au with Hg, 0.03 to 1.45.
In S5, in a cell of 38 atoms: Cu with Sr, 0.72 to 1.27; Cu with Au, 0.13 to 1.09; Cu with Hg, 0.24 to 0.85; Sr with Au, 0.52 to 1.52; Sr with Hg, 0.34 to 0.72; Au with Hg, 0.04 to 1.33.
In S7, in a cell of 38 atoms: Cu with Sr, 0.75 to 1.22; Cu with Au, 0.24 to 1.05; Cu with Hg, 0.20 to 0.87; Sr with Au, 0.76 to 1.37; Sr with Hg, 0.31 to 0.75; Au with Hg, 0.04 to 1.04.
In S8, in a cell of 38 atoms: Cu with Sr, 0.35 to 1.16; Cu with Au, 0.21 to 1.00; Cu with Hg, 0.25 to 0.86; Sr with Au, 0.40 to 1.08; Sr with Hg, 0.34 to 0.58; Au with Hg, 0.00 to 0.92.
In S9, in a cell of 38 atoms: Cu with Sr, 0.67 to 1.24; Cu with Au, 0.18 to 1.07; Cu with Hg, 0.25 to 0.97; Sr with Au, 0.44 to 1.39; Sr with Hg, 0.38 to 0.80; Au with Hg, 0.02 to 1.30.
In S11, in a cell of 38 atoms: Cu with Sr, 0.66 to 1.17; Cu with Au, 0.24 to 1.03; Cu with Hg, 0.15 to 0.95; Sr with Au, 0.40 to 1.49; Sr with Hg, 0.30 to 0.62; Au with Hg, 0.01 to 0.75.
In S12, in a cell of 38 atoms: Cu with Sr, 0.72 to 1.20; Cu with Au, 0.23 to 1.05; Cu with Hg, 0.15 to 0.86; Sr with Au, 0.90 to 1.38; Sr with Hg, 0.31 to 0.60; Au with Hg, 0.01 to 1.33.
In S13, in a cell of 38 atoms: Cu with Sr, 0.71 to 1.18; Cu with Au, 0.21 to 0.99; Cu with Hg, 0.24 to 0.89; Sr with Au, 0.46 to 1.33; Sr with Hg, 0.28 to 0.80; Au with Hg, -0.01 to 1.30.
In S14, in a cell of 38 atoms: Cu with Sr, 0.64 to 1.05; Cu with Au, 0.15 to 1.06; Cu with Hg, 0.21 to 0.91; Sr with Au, 0.66 to 1.13; Sr with Hg, 0.36 to 0.72; Au with Hg, 0.01 to 1.14.

## Framework F1

Framework F1 was taken from state S8. In its cell of 38 atoms, Cu, Au and Hg share sites, which gives 13860 arrangements. With the shared sites taken as alike it has space group P1, and 1 symmetry operations map the cell on itself. 2088 distinct ones were relaxed. A lattice cluster expansion proposed most of them, by importance sampling, but every energy is the potential's own. In 1882 the atoms left the framework as they relaxed.

At 300 K, kT = 0.02585 eV. For F1, the 10 largest terms g exp(−ΔE/kT), with ΔE in eV for the cell of 38 atoms above its lowest ordering, and g the number of arrangements that an ordering stands for:
1 × exp(−0.0000/0.02585) = 1
1 × exp(−0.0036/0.02585) = 0.8697
1 × exp(−0.0066/0.02585) = 0.7755
1 × exp(−0.0098/0.02585) = 0.6844
1 × exp(−0.0615/0.02585) = 0.09271
1 × exp(−0.0773/0.02585) = 0.05022
1 × exp(−0.1119/0.02585) = 0.01318
1 × exp(−0.1199/0.02585) = 0.009681
1 × exp(−0.1455/0.02585) = 0.0036
1 × exp(−0.1476/0.02585) = 0.003311
The other 2078 orderings add 0.01114.
Z = 3.513, so F = −kT ln Z = -0.0325 eV for the cell, or -0.85 meV/atom. The mean ΔE is 0.0086 eV, so S = ln Z + ⟨ΔE⟩/kT = 1.257 + 0.332 = 1.589 k for the cell, against ln 13860 = 9.537 k for a random arrangement.

At 900 K, kT = 0.07756 eV. For F1, the 10 largest terms g exp(−ΔE/kT), with ΔE in eV for the cell of 38 atoms above its lowest ordering, and g the number of arrangements that an ordering stands for:
1 × exp(−0.0000/0.07756) = 1
1 × exp(−0.0036/0.07756) = 0.9545
1 × exp(−0.0066/0.07756) = 0.9187
1 × exp(−0.0098/0.07756) = 0.8813
1 × exp(−0.0615/0.07756) = 0.4526
1 × exp(−0.0773/0.07756) = 0.369
1 × exp(−0.1119/0.07756) = 0.2362
1 × exp(−0.1199/0.07756) = 0.2131
1 × exp(−0.1455/0.07756) = 0.1533
1 × exp(−0.1476/0.07756) = 0.149
The other 2078 orderings add 2.483.
Z = 7.811, so F = −kT ln Z = -0.1594 eV for the cell, or -4.20 meV/atom. The mean ΔE is 0.1074 eV, so S = ln Z + ⟨ΔE⟩/kT = 2.056 + 1.385 = 3.441 k for the cell, against ln 13860 = 9.537 k for a random arrangement.

For F1 against temperature: the mean energy and the free energy of the arrangements (meV/atom above the lowest state, without vibrations), their entropy and heat capacity (k per atom), the lowest ordering's share, and the Warren–Cowley parameters of nearest shared sites (Cu-Au, Cu-Hg, Au-Hg), which are negative where unlike neighbours are commoner than by chance. Where the atoms' sizes differ much, that shell can miss the longer bonds, and since the parameters are normalised by the overall composition they can then pass their usual bounds. An ordering's symmetry copies count as arrangements here. A random arrangement's entropy is 0.251 k per atom.
100 K: E +2.9, F +2.6, S 0.034, C 0.005, lowest 41%, α 1.00 1.00 0.46; 54% has left the framework
200 K: E +3.0, F +2.3, S 0.038, C 0.007, lowest 32%, α 1.00 1.00 0.48; 52% has left the framework
300 K: E +3.0, F +2.0, S 0.042, C 0.015, lowest 28%, α 1.00 1.00 0.47; 53% has left the framework
450 K: E +3.4, F +1.4, S 0.051, C 0.034, lowest 24%, α 0.95 1.00 0.43; 57% has left the framework
600 K: E +3.9, F +0.6, S 0.064, C 0.054, lowest 20%, α 0.79 0.99 0.38; 63% has left the framework
750 K: E +4.7, F -0.3, S 0.078, C 0.068, lowest 16%, α 0.52 0.97 0.33; 68% has left the framework
900 K: E +5.6, F -1.4, S 0.091, C 0.074, lowest 13%, α 0.22 0.94 0.28; 73% has left the framework
1050 K: E +6.6, F -2.6, S 0.102, C 0.076, lowest 10%, α -0.07 0.89 0.25; 76% has left the framework
1200 K: E +7.6, F -4.0, S 0.112, C 0.077, lowest 8.1%, α -0.32 0.83 0.23; 79% has left the framework; 1.1% rests on samples worth 3 independent ones
1500 K: E +9.6, F -7.1, S 0.129, C 0.076, lowest 5.3%, α -0.68 0.72 0.19; 83% has left the framework; 1.8% rests on samples worth 5 independent ones
1800 K: E +11.5, F -10.7, S 0.143, C 0.075, lowest 3.7%, α -0.88 0.61 0.17; 84% has left the framework; 2.6% rests on samples worth 8 independent ones

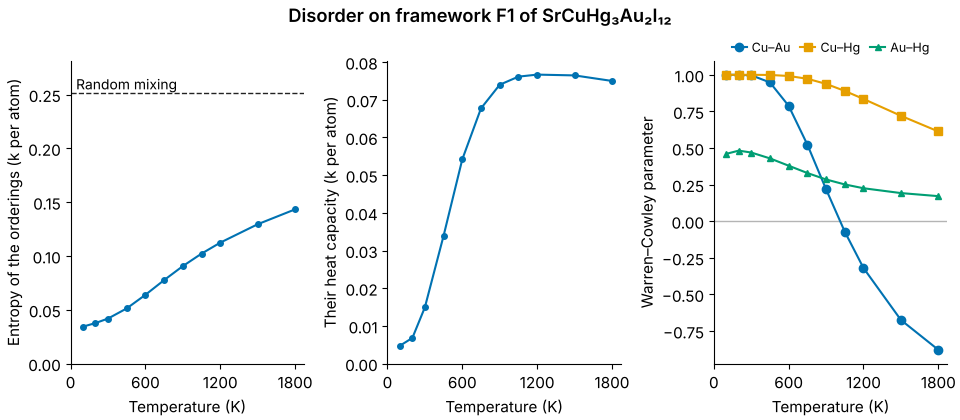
The orderings of framework F1 in equilibrium, without vibrations. Their entropy is 0.042 k per atom at 300 K and 0.091 at 900 K, against 0.251 for random mixing. A negative Warren–Cowley parameter means that unlike neighbours are commoner than by chance; up to 84% of the weight is on orderings that left the framework.

The lowest ordering of F1:
P1; a 4.350, b 14.984, c 21.538, α 82.2, β 87.8, γ 87.4
Sr 0.503 0.799 0.863
Sr 0.105 0.525 0.327
Cu 0.001 0.978 0.798
Cu 0.594 0.520 0.194
Hg 0.839 0.233 0.995
Hg 0.534 0.618 0.646
Hg 0.196 0.937 0.357
Hg 0.521 0.103 0.639
Hg 0.001 0.671 0.051
Hg 0.609 0.319 0.484
Au 0.774 0.371 0.877
Au 0.286 0.450 0.789
Au 0.034 0.076 0.179
Au 0.836 0.761 0.496
I 0.656 0.993 0.425
I 0.049 0.028 0.583
I 0.968 0.930 0.919
I 0.769 0.013 0.088
I 0.984 0.242 0.122
I 0.023 0.642 0.924
I 0.632 0.383 0.282
I 0.578 0.597 0.778
I 0.131 0.239 0.431
I 0.516 0.796 0.593
I 0.299 0.138 0.270
I 0.020 0.829 0.749
I 0.593 0.506 0.448
I 0.061 0.519 0.610
I 0.570 0.416 0.982
I 0.111 0.507 0.125
I 0.485 0.782 0.067
I 0.357 0.154 0.941
I 0.068 0.910 0.236
I 0.492 0.074 0.769
I 0.161 0.737 0.398
I 0.567 0.291 0.614
I 0.600 0.663 0.251
I 0.994 0.307 0.777
Sr has 7 I at 3.26–3.74 Å; Cu has 4 I at 2.60–2.66 Å; Hg has 4 I at 2.74–3.01 Å; Au has 2 or 4 I at 2.56–2.63 Å.
Volume 36.55 Å³/atom. Energy +2.8 meV/atom.

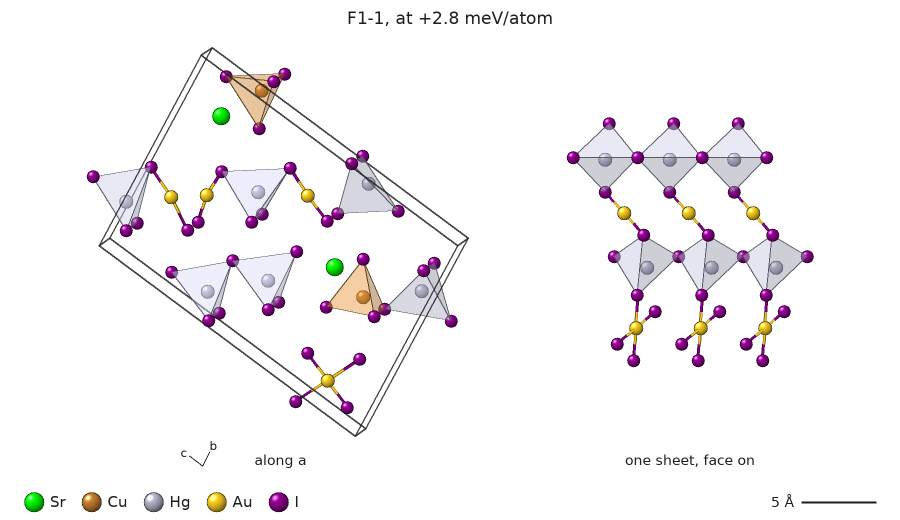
F1-1, at +2.8 meV/atom, seen along a (left) and as one sheet, face on (right), with its conventional cell outlined. Polyhedra are drawn round Cu and Hg, and the bonds of Sr are left out.

The special quasirandom structure of F1, relaxed:
P1; a 4.246, b 15.624, c 21.071, α 83.8, β 89.2, γ 87.9
Sr 0.509 0.834 0.859
Sr 0.098 0.514 0.315
Cu 0.666 0.213 0.055
Cu 0.051 0.876 0.375
Hg 0.533 0.597 0.658
Hg 0.260 0.439 0.861
Hg 0.503 0.103 0.626
Hg 0.976 0.049 0.215
Hg 0.031 0.713 0.059
Hg 0.569 0.305 0.468
Au 0.994 0.993 0.797
Au 0.571 0.526 0.185
Au 0.767 0.259 0.857
Au 0.035 0.744 0.524
I 0.539 0.942 0.420
I 0.021 0.022 0.572
I 0.988 0.957 0.926
I 0.890 0.058 0.083
I 0.149 0.290 0.094
I 0.027 0.690 0.925
I 0.633 0.376 0.262
I 0.493 0.605 0.785
I 0.082 0.221 0.415
I 0.528 0.774 0.596
I 0.461 0.138 0.263
I 0.011 0.845 0.739
I 0.584 0.483 0.438
I 0.044 0.520 0.599
I 0.712 0.447 0.949
I 0.098 0.539 0.096
I 0.517 0.820 0.083
I 0.431 0.179 0.945
I 0.056 0.876 0.252
I 0.480 0.105 0.758
I 0.064 0.706 0.407
I 0.541 0.285 0.601
I 0.588 0.661 0.255
I 0.038 0.353 0.766
Sr has 6 or 7 I at 3.26–3.75 Å; Cu has 4 I at 2.58–2.67 Å; Hg has 4 I at 2.70–3.09 Å; Au has 2 to 4 I at 2.56–2.90 Å.
Volume 36.55 Å³/atom. Energy +43.2 meV/atom.

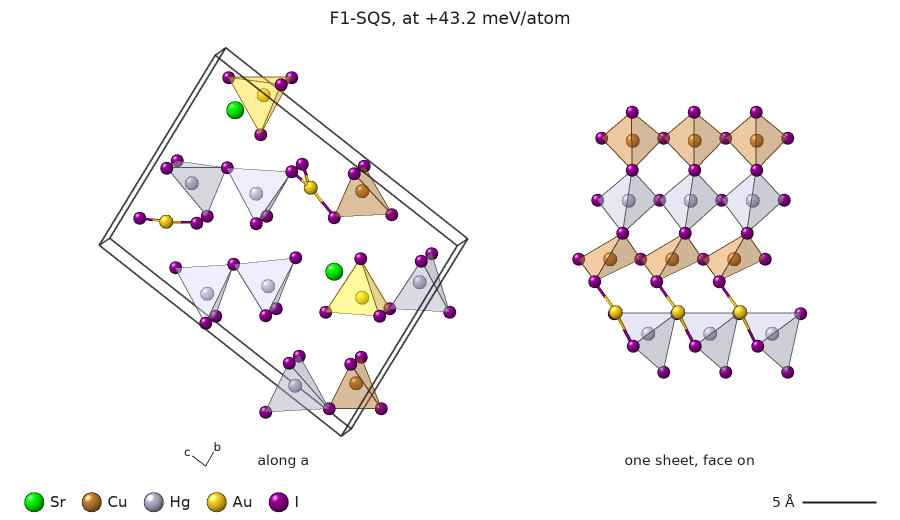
F1-SQS, at +43.2 meV/atom, seen along a (left) and as one sheet, face on (right), with its conventional cell outlined. Polyhedra are drawn round Cu, Hg and Au where four to nine neighbours enclose it, and the bonds of Sr are left out.

## Competing phases

283 phases of these elements were relaxed in the same potential. They are known or predicted structures, some with an element swapped. The lowest mixture of them with the composition SrCuHg3Au2I12, by shares of the atoms, with formation energies in eV per atom:
0.4737 of HgI2 (P42/nmc), -0.3692
0.1579 of SrI2 (Pnma), -1.9723
0.0526 of Au (Fm-3m), 0.0000
0.3158 of CuAuI4 (C2/c), -0.1125
The mixture's formation energy is -0.5218 and that of the lowest state of SrCuHg3Au2I12 is -0.4944 eV per atom, so the crystal lies 27.4 meV/atom above the mixture at 0 K, without zero-point energy. At 0 K in this potential, SrCuHg3Au2I12 is unstable against decomposition into HgI2, SrI2, Au and CuAuI4. A competing phase that the list lacks would raise that height.

Other phases, with the space group that each started in, its formation energy in eV per atom and its height in meV per atom above that mixture's plane, which isn't unique, as the mixture has fewer phases than elements:
Cu2HgI4 (I-42m) -0.344, 0
AuI3 (P21/c) -0.006, 0
HgI2 (I41/amd) -0.368, +1
Cu5I6 (C2) -0.295, +1
Cu2HgI4 (I-4) -0.342, +2
HgI2 (P42/nmc) -0.367, +2
Cu4I5 (I-4) -0.287, +2
Cu2HgI4 (P-42m) -0.341, +3
HgI2 (Cmc21) -0.364, +6
CuI (F-43m) -0.319, +6
Cu3I4 (P-43m) -0.273, +6
SrI2 (Pbca) -1.966, +7
Au (P63/mmc) 0.009, +8
Au (Cmcm) 0.009, +8
I2 (Cmce) 0.000, +9
CuI (P63mc) -0.314, +10
CuI (P3m1) -0.314, +10
AuI3 (P21/c) 0.007, +14
SrI2 (P-3m1) -1.958, +14
HgI3 (C2) -0.264, +15
Cu5I7 (C2) -0.255, +17
AuI5 (C2/c) 0.011, +18
AuI7 (P1) 0.018, +25
SrI4 (P-1) -1.160, +27
AuI2 (P-1) 0.026, +32
Cu2I3 (Imm2) -0.227, +35
AuI (P42/ncm) 0.030, +35
Cu13I15 (Cm) -0.266, +36
SrI2 (P-62m) -1.936, +36
AuI (C2/m) 0.035, +39
AuI2 (P-1) 0.036, +41
AuI2 (P-1) 0.036, +42
Cu16I19 (Cm) -0.254, +44
AuI5 (P-1) 0.037, +44
CuAu8 (I4/mmm) -0.020, +51
CuI2 (C2/m) -0.164, +55
CuI7 (P-1) -0.023, +65
Cu2Au13 (P-1) -0.020, +65
Au2I13 (P-1) 0.059, +67
CuI (I4/m) -0.258, +67
CuAu7 (Fm-3m) -0.013, +67
SrI3 (P-1) -1.410, +72
CuI3 (P-1) -0.093, +73
AuI (I41/amd) 0.069, +74
CuAu5 (P4/mmm) -0.032, +74
HgI7 (P-1) -0.063, +81
CuI2 (P-4m2) -0.133, +86
CuAu4 (I4/mmm) -0.039, +89
Cu3Au13 (Amm2) -0.028, +92
CuAu3 (Pm-3m) -0.052, +108
CuAu6 (R-3m) 0.018, +110
HgAu8 (I4/mmm) -0.011, +110
CuAu3 (Pmmm) -0.048, +112
CuAu4 (R-3m) -0.016, +112
CuAu3 (I4/mmm) -0.047, +113
CuAu3 (P63/mmc) -0.044, +116
Cu2Au7 (P-31m) -0.026, +116
Hg2I3 (C2/m) -0.320, +122
HgAu7 (Fm-3m) -0.012, +125
I2 (Immm) 0.119, +127
Cu3Au8 (C2/m) -0.046, +129
CuI2 (P42/mmc) -0.090, +129
Cu3Au7 (C2/m) -0.056, +136
Sr4HgI8 (Cm) -1.763, +142
Cu2Au5 (C2/c) -0.036, +147
CuAu2 (I4/mmm) -0.066, +147
I2 (I4/mmm) 0.141, +150
Cu3Au5 (P4/mmm) -0.075, +166
Hg3I4 (C2/m) -0.307, +166
HgAu5 (C2/m) -0.012, +170
Cu2Au3 (I4/mmm) -0.080, +176
Hg3Au13 (Amm2) -0.009, +195
Cu2I5 (I4/mmm) 0.013, +202
HgAu4 (I4/m) -0.012, +206
Cu4Au5 (I4/mmm) -0.069, +216
Cu5Au7 (C2/m) -0.048, +218
CuAu (P4/mmm) -0.098, +222
Cu3Au4 (I4/mmm) -0.050, +225
CuAu (Imma) -0.094, +226
Sr2HgI4 (R-3m) -1.619, +227
HgI (I4/mmm) -0.304, +245
HgAu3 (I4/mmm) -0.021, +251
HgAu3 (Pm-3m) -0.021, +252
HgAu3 (P63/mmc) -0.014, +258
Cu5Au6 (Immm) -0.030, +262
Cu4Au3 (Immm) -0.089, +277
Cu5Au4 (I4/mmm) -0.073, +282
CuAu (R-3m) -0.025, +295
Cu3Au2 (P4/m) -0.082, +302
Cu7Au5 (C2/m) -0.068, +306
SrAu12 (I4/mmm) -0.147, +307
Cu5Au3 (Cmmm) -0.081, +320
Cu7Au6 (R-3m) -0.015, +330
SrCuAu11 (C2/m) -0.169, +334
SrAu11 (I41/amd) -0.143, +349
Cu2Au (Cmcm) -0.077, +350
SrCu2Au10 (Fmmm) -0.180, +372
Cu7Au3 (C2/m) -0.075, +373
Cu5Au2 (C2/m) -0.071, +386
Sr2Au17 (R-3m) -0.232, +389
Cu8Au3 (C2/m) -0.071, +395
HgAu2 (Fd-3m) 0.034, +398
SrCu2Au9 (I41/amd) -0.199, +399
Hg6I5 (P-1) -0.198, +400
Cu3Au (Pm-3m) -0.077, +404
Cu3Au (I4/mmm) -0.072, +408
Cu3Au (P63/mmc) -0.069, +411
SrHgAu10 (Pmmm) -0.158, +425
Sr2HgAu16 (R3m) -0.249, +430
Hg2Au3 (Fdd2) -0.005, +431
SrCu4Au8 (I4/mmm) -0.214, +436
Cu4Au (I4/m) -0.052, +460
Hg5Au6 (P63/mcm) -0.030, +466
Sr2Hg2Au15 (R-3m) -0.261, +474
Cu13Au3 (Amm2) -0.037, +484
Hg3I2 (Fdd2) -0.171, +487
Cu5Au (Cmmm) -0.044, +490
Hg4AuI2 (I4/mmm) -0.116, +510
Cu13Au2 (P-1) -0.023, +532
Cu7Au (Fm-3m) -0.023, +537
Cu8Au (I4/mmm) -0.027, +542
Cu6Au (R-3m) 0.000, +549
HgAu (P63/mmc) 0.019, +564
SrAu5 (P6/mmm) -0.398, +586
SrAu5 (F-43m) -0.370, +613
Cu (Fm-3m) 0.000, +640
Cu (P63/mmc) 0.003, +644
Cu (P63/mmc) 0.008, +648
Hg5I2 (C2/m) -0.128, +654
Hg2Au (I4/mcm) -0.023, +704
Hg3I (P-1) -0.088, +732
SrHgAu4 (F-43m) -0.401, +764
Hg7Au3 (Im-3m) 0.017, +781
Hg5Au2 (C2/c) 0.018, +797
Hg4I (C2) -0.070, +804
SrAu4 (C2/m) -0.352, +828
Hg3Au (P63cm) 0.014, +832
SrAu4 (I4/mmm) -0.345, +835
Sr3Au11 (Immm) -0.427, +837
Hg13I3 (Amm2) -0.038, +850
Hg5I (Cmmm) -0.013, +897
Hg6I (P4/nbm) -0.023, +913
Hg5Au (Cm) 0.025, +933
Hg13I2 (R-3m) 0.007, +954
Hg7I (I4/mmm) 0.008, +963
Hg6Au (Cmcm) 0.031, +966
Hg17I2 (R-3m) -0.010, +966
Sr3Hg2Au9 (Immm) -0.447, +973
Hg11I (I41/amd) -0.027, +974
Sr2Hg3Au6 (R-3c) -0.396, +974
Hg12I (P-1) -0.030, +977
SrAu3 (Pnma) -0.482, +993
Hg4Au (Pm-3m) 0.126, +998
SrCu13 (Fm-3c) -0.008, +1008
Hg12Au (P-1) 0.006, +1012
Hg17I (C2/m) -0.013, +1017
SrAu3 (Pmmn) -0.442, +1033
Sr3Hg3Au8 (Immm) -0.450, +1048
Hg15Au (P-6m2) 0.026, +1048
SrCu12 (I4/mmm) 0.011, +1056
SrCu11 (I41/amd) 0.002, +1081
Hg (P-1) 0.000, +1090
Hg (I4/mmm) 0.004, +1095
Hg (P6/mmm) 0.006, +1096
Hg (R-3m) 0.011, +1101
Sr3Au8 (Immm) -0.493, +1116
SrHg4Au2 (Cmmm) -0.328, +1137
SrHg2Au2 (I4/mmm) -0.435, +1181
Sr2Cu17 (R-3m) -0.011, +1182
SrHgAu2 (Pnma) -0.541, +1206
SrHgAu2 (Cmcm) -0.515, +1233
SrHg15 (Cm) -0.132, +1259
Sr2Hg5Au3 (Cmc21) -0.443, +1282
SrHg11 (Pm-3m) -0.203, +1288
SrHg11 (Cmmm) -0.185, +1306
SrAu2 (Imma) -0.643, +1324
SrHg11 (I41/amd) -0.160, +1331
SrAu2 (P6/mmm) -0.630, +1337
SrHg8 (Pnma) -0.256, +1369
Sr2Hg17 (R-3m) -0.216, +1381
SrHg8 (I4/mmm) -0.242, +1383
SrHg7 (I4/mmm) -0.266, +1425
SrHg6 (Pnma) -0.324, +1453
SrCu5 (P6/mmm) -0.037, +1480
SrHg2Au (Cmcm) -0.540, +1480
Sr2HgAu3 (Cm) -0.635, +1513
Sr2Hg13 (R-3m) -0.206, +1525
SrHg5 (C2/m) -0.364, +1528
Sr3Au5 (Cmcm) -0.646, +1566
Sr3Hg2Au4 (C2/m) -0.627, +1582
Sr7Hg31 (P-6m2) -0.389, +1587
SrHg5 (Pnma) -0.294, +1598
Sr3Cu2Au4 (C2/m) -0.488, +1621
Sr3Hg13 (Amm2) -0.367, +1625
SrHg4 (P21/c) -0.422, +1630
Sr14Hg51 (P-6) -0.460, +1666
Sr3Hg11 (Immm) -0.440, +1681
SrHgAu (Pnma) -0.634, +1696
Sr2Au3 (Cmcm) -0.642, +1717
Sr3Cu11 (Immm) 0.007, +1775
SrHg3 (P63/mmc) -0.493, +1799
SrHg3 (Cmcm) -0.493, +1799
SrHg3 (Pmmn) -0.485, +1808
SrHg3 (P4/mbm) -0.445, +1848
Sr3Au4 (Immm) -0.659, +1870
Sr3Au4 (R-3) -0.638, +1890
Sr3Hg8 (C2/m) -0.496, +1906
SrCu3 (R-3m) -0.026, +1929
Sr2Hg5 (C2/m) -0.520, +1944
Sr2HgAu2 (P4/mbm) -0.634, +1944
Sr2Cu2I (P-6m2) -0.653, +1964
Sr5Au6 (Cmmm) -0.667, +2015
Sr3HgAu3 (Pnma) -0.652, +2032
SrHg2 (Imma) -0.596, +2098
SrHg2 (P6/mmm) -0.592, +2101
SrHg2 (I4/mmm) -0.533, +2161
SrAu (Pnma) -0.688, +2262
SrAu (P21/m) -0.687, +2262
SrAu (Pnma) -0.687, +2263
SrAu (Cmcm) -0.687, +2263
Sr3Hg5 (Fdd2) -0.530, +2364
SrCu2 (P6/mmm) -0.027, +2366
SrCu2 (Imma) -0.006, +2387
Sr2Hg3 (Cmcm) -0.574, +2440
Sr4CuAu3 (Pmm2) -0.533, +2497
Sr3CuAu2 (Pnma) -0.486, +2570
Sr6Au5 (Immm) -0.579, +2639
Sr5Au4 (Pnma) -0.629, +2649
Sr5Au4 (P21/c) -0.628, +2649
Sr2Cu3 (Cmcm) -0.028, +2716
Sr2CuAu (P21/m) -0.381, +2729
SrHg (Pm-3m) -0.603, +2892
Sr3Cu4 (Cmcm) 0.000, +2894
Sr7Au5 (C2/m) -0.541, +2900
SrHg (Pnma) -0.573, +2922
Sr3Au2 (R-3) -0.587, +2953
Sr4Cu3Au (Pmm2) -0.209, +2981
Sr5Au3 (I4/mcm) -0.544, +3143
Sr6Hg5 (Immm) -0.528, +3186
SrCu (Pnma) -0.040, +3230
SrCu (P21/m) -0.039, +3231
SrCu (Pnma) -0.039, +3231
Sr5HgAu2 (I4/mcm) -0.538, +3286
Sr4Hg3 (R-3m) -0.486, +3352
Sr2Au (Pbca) -0.493, +3440
Sr2Au (Pnma) -0.464, +3469
Sr2Au (Pnnm) -0.464, +3469
Sr3Hg2 (P4/mbm) -0.492, +3484
Sr5Hg3 (P4/mmm) -0.462, +3634
Sr5Hg3 (I4/mcm) -0.454, +3642
Sr5Hg3 (P63/mcm) -0.435, +3661
Sr7Au3 (Pnma) -0.457, +3673
Sr7Au3 (P63mc) -0.451, +3678
Sr5Au2 (C2/c) -0.436, +3778
Sr3Cu2 (R-3) -0.013, +3783
Sr5Cu2Hg (I4/mcm) -0.172, +3812
Sr2Hg (I4/mmm) -0.415, +3882
Sr2Hg (Pnma) -0.401, +3895
Sr3Au (Pnma) -0.377, +4048
Sr7Hg3 (P63mc) -0.367, +4090
Sr2Cu (Pnma) -0.032, +4115
Sr5Hg2 (C2/c) -0.357, +4168
Sr7Cu3 (P63mc) 0.010, +4332
Sr3Hg (Pnma) -0.311, +4386
Sr5Cu2 (C2/c) 0.008, +4405
Sr4Au (Pm-3m) -0.274, +4446
Sr3Cu (Pnma) 0.008, +4592
Sr5Au (Cm) -0.204, +4712
Sr4Cu (Pm-3m) 0.024, +4872
Sr5Hg (P4/mmm) -0.195, +4903
Sr (Fm-3m) 0.000, +5900
Sr (P63/mmc) 0.002, +5902
Sr (P63/mmc) 0.004, +5904
Sr (Im-3m) 0.014, +5914

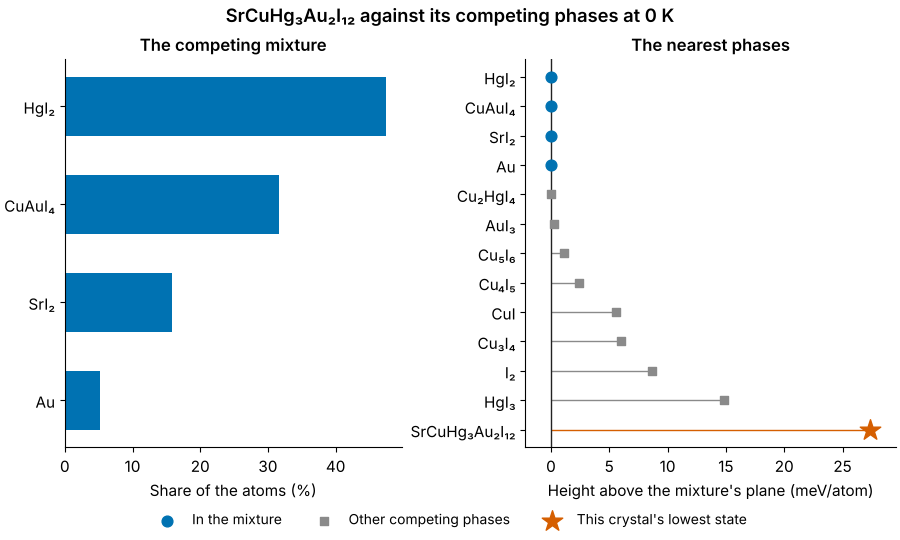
At 0 K the lowest state of SrCuHg3Au2I12 lies 27.4 meV/atom above the lowest mixture of the competing phases that were tried, which by shares of the atoms is 47% HgI2, 32% CuAuI4, 16% SrI2 and 5.3% Au. On the right, the lowest form of each nearby phase is set against a plane through the mixture's energies. With fewer phases than elements that plane isn't unique, so the other phases' heights depend on its choice.

## The polymorphs against temperature

A polymorph is one ordered structure, or one framework with all its orderings, and states of nearly the same structure count as one. Its free energy is its static energy, with the free energy of its own orderings if it has any, plus harmonic vibrations, which for a framework are interpolated between those of up to three orderings. The symmetry copies of a framework's lowest ordering don't count as entropy in it, though some may remain where its symmetry wasn't found. Polymorphs don't mix: at each temperature the crystal takes the one of lowest free energy. The harmonic estimate flatters floppy frameworks, above all when hot, and knows nothing of melting. Orderings are worked out for only a few frameworks at most, so any other polymorph has no entropy of mixing, and its free energy is an upper bound.

The polymorphs in order of free energy at 300 K, with the space group (at a tolerance of its own, so it can differ from the other tables') and the volume in Å³/atom of the lowest state, and the energy in meV per atom above the products: static, and then the free energy at 100, 300, 600 and 900 K:
S1, P1, 36.81: +27.4; +25.7, +22.5, +59.2, +161.2
F1, P1, 36.79: +30.3; +28.2, +24.2, +59.5, +159.5 (orderings of one framework)
S2, P1, 36.89: +29.8; +27.9, +24.2, +60.3, +161.6
F1-1, P1, 36.55: +30.2; +28.2, +24.6, +60.3, +161.0 (vibrations borrowed from the most alike state)
S10, P1, 36.47: +30.3; +28.4, +24.8, +60.9, +162.3
F1-4, P1, 36.77: +30.4; +28.5, +24.8, +60.6, +161.3 (its lowest state is S18; vibrations borrowed from the most alike state)
S11, P1, 37.77: +30.3; +28.4, +24.9, +61.0, +162.4
S14, P1, 37.65: +30.4; +28.5, +24.9, +61.0, +162.4
S34, P1, 37.68: +31.0; +29.0, +25.0, +60.6, +161.5
S46, P1, 37.85: +31.6; +29.4, +25.1, +60.1, +160.5
S44, P1, 37.78: +31.5; +29.3, +25.1, +60.3, +160.8
S12, P1, 37.44: +30.2; +28.5, +25.1, +61.5, +163.1 (its lowest state is S7)
S19, P1, 36.78: +30.4; +28.6, +25.2, +61.6, +163.3
S5, P1, 37.27: +30.1; +28.5, +25.4, +62.4, +164.6
S59, P1, 37.94: +32.2; +29.9, +25.5, +60.3, +160.4
S4, P1, 37.52: +30.0; +28.4, +25.5, +62.6, +164.9
S35, P1, 37.45: +30.9; +29.1, +25.6, +61.7, +163.1 (its lowest state is S30)
S9, P1, 37.52: +30.3; +28.7, +25.6, +62.4, +164.5
S65, P1, 38.06: +32.4; +30.1, +25.6, +60.4, +160.4
S95, P1, 37.77: +33.8; +31.3, +26.5, +60.9, +160.4
S52, P1, 37.03: +31.9; +30.2, +27.1, +63.9, +166.0
S72, P1, 37.17: +32.8; +31.0, +27.7, +64.2, +166.0
S98, P1, 37.41: +33.9; +32.0, +28.6, +64.9, +166.4
S133, P1, 36.99: +35.3; +33.4, +29.7, +65.7, +167.0
S223, P1, 37.08: +37.4; +35.1, +30.9, +66.0, +166.4
S429, P1, 37.19: +41.5; +38.2, +31.6, +63.2, +160.1 (soft modes, so its free energy is rough)
S517, P1, 37.28: +42.7; +39.2, +32.2, +63.3, +159.7 (soft modes, so its free energy is rough)
S591, P1, 36.63: +43.4; +39.7, +32.6, +63.5, +159.6 (soft modes, so its free energy is rough)
S514, P1, 36.51: +42.7; +39.3, +32.9, +64.7, +161.8
S455, P1, 36.35: +41.9; +38.8, +33.0, +65.8, +163.9
S708, P1, 37.56: +44.7; +40.9, +33.2, +63.2, +158.5 (soft modes, so its free energy is rough)
S760, P1, 37.16: +45.0; +41.4, +34.1, +64.8, +160.7 (soft modes, so its free energy is rough)
S349, P1, 36.58: +39.8; +37.9, +34.2, +70.1, +171.4
S1211, P1, 38.40: +48.2; +44.2, +36.2, +65.7, +160.5 (soft modes, so its free energy is rough)
S1503, P1, 37.98: +49.9; +45.6, +37.0, +65.7, +159.6 (soft modes, so its free energy is rough)

Would SrCuHg3Au2I12 split into other compounds? At each temperature in K, its lowest polymorph, that polymorph's free energy in meV per atom above the products', so that it splits where this is positive, and the reaction:
0 (static): S1, +27.4; SrCuHg3Au2I12 → 3 HgI2 + SrI2 + Au + CuAuI4
100: S1, +25.7; 2 SrCuHg3Au2I12 → 5 HgI2 + 2 SrI2 + Cu2HgI4 + 2 Au + 2 AuI3
200: S1, +24.1; 2 SrCuHg3Au2I12 → 5 HgI2 + 2 SrI2 + Cu2HgI4 + 2 Au + 2 AuI3
300: S1, +22.5; 2 SrCuHg3Au2I12 → 5 HgI2 + 2 SrI2 + Cu2HgI4 + 4 Au + 6 I (as solid I2)
450: S1, +26.9; 2 SrCuHg3Au2I12 → 6 HgI2 + 2 SrI2 + 4 Au + 2 CuI + 3 I2 (gas)
600: S1, +59.2; 2 SrCuHg3Au2I12 → 4 Au + 2 CuI + 2 SrI2 + 6 HgI2 (gas) + 3 I2 (gas)
750: F1, +110.0; 2 SrCuHg3Au2I12 → 4 Au + 2 CuI + 2 SrI2 + 6 HgI2 (gas) + 3 I2 (gas)
900: S708, +158.5; 2 SrCuHg3Au2I12 → 4 Au + 2 CuI + 2 SrI2 + 6 HgI2 (gas) + 3 I2 (gas)

In this potential, at 100 and 200 K SrCuHg3Au2I12 is unstable, and would split into Au, AuI3, Cu2HgI4, HgI2 and SrI2; at 300 K it is unstable, and would split into Au, Cu2HgI4, HgI2, I2 and SrI2; at 450 K it is unstable, and would split into Au, CuI, HgI2, SrI2 and I2 gas; at 600, 750 and 900 K it is unstable, and would split into Au, CuI, SrI2, HgI2 gas and I2 gas. The products are the lowest mixture of the competing phases at each temperature, as ordered harmonic solids or ideal gases at 1 bar. There are no liquids, so a temperature at which a gas appears is rough. They form no solid solutions, which flatters a hot crystal. Nothing here says how fast it would split. Among the products at 0 K, CuAuI4 came from a known structure with an element swapped. HgI2 had over 1% of imaginary modes in a small supercell, which were counted as real, so the products' free energy is rough.

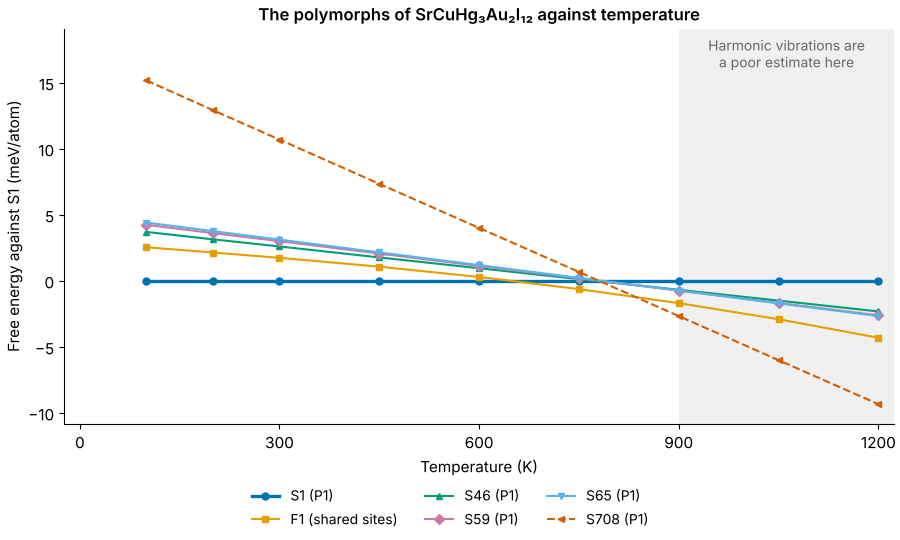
The free energies of the 6 polymorphs that come nearest to the lowest at some temperature up to 900 K, each with harmonic vibrations and any orderings of its own. The lowest is S1 from 100 to 600 K, F1 at 750 K and S708 at 900 K. The next is F1 at 300 K, 1.7 meV/atom higher, and F1 at 900 K, 1.0 meV/atom higher. Dashed lines are rough: S708 owes much to soft modes, where the harmonic estimate is poor.

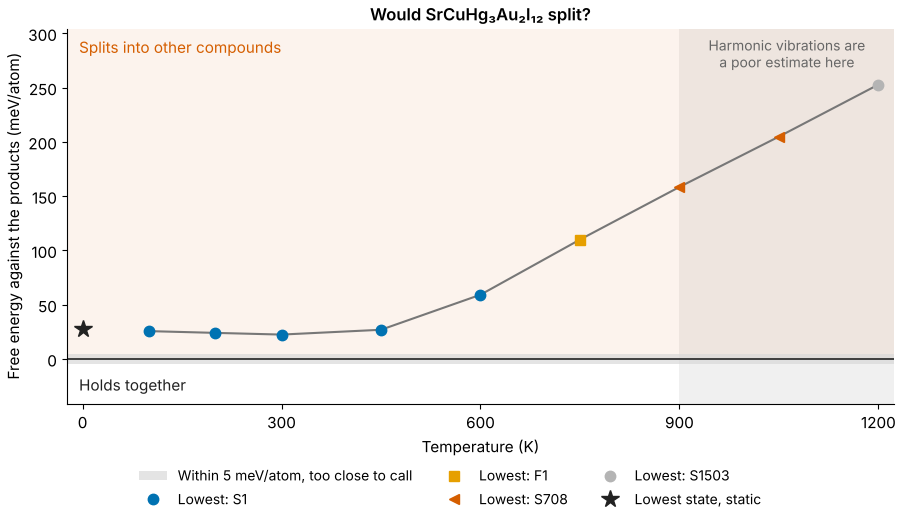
The free energy of the lowest polymorph against the lowest products at each temperature, in the learned potential with harmonic vibrations on both sides. It lies at +22.5 meV/atom at 300 K and +158.5 at 900 K. S708 owes much to soft modes, where the harmonic estimate is poor. The products are Au, Cu2HgI4, HgI2, I2 and SrI2 at 300 K, and Au, CuI, SrI2, HgI2 gas and I2 gas at 900 K. By 1200 K they are CuAu, CuAu3, SrI2, HgI2 gas and I2 gas. They form no solid solutions, and nothing is allowed to melt.
